# Isotope shifts of the vibrations: AcV9Sn2, polymorph F1

AcV9Sn2 is treated as an alloy, with no charges.

## Ordering F1-1 (P-3m1)

It stands for 86% of the polymorph at 300 K. Its modes are its own, so what follows isn't averaged with other orderings.

The modes are from r²SCAN+rVV10, in our DFT code. The log of the vibrations tells of the spins.

Changing an isotope changes the masses and leaves the force constants alone, so the shifts show which atoms each line belongs to. The dynamical matrix was built again from the force constants that were calculated for the vibrations at Γ, with each of the elements below in turn given another mass, and modes were paired by the overlap of their eigenvectors. A star marks a pair whose squared overlap is under 0.7, where the new mass mixes neighbouring modes and the shift means little. The masses are physical constants.

| Element | Usual mass (amu) | Substituted mass (amu) |
| --- | --- | --- |
| Sn | 118.710 | 123.905 |

| cm⁻¹ | Symmetry | Sn's share (%), and shift with ¹²⁴Sn (cm⁻¹) |
| --- | --- | --- |
| 71.2 | Eu | 1, -0.01 |
| 71.9 | Eg | 51, -0.80 |
| 90.2 | A2u | 1, -0.01 |
| 109.5 | A1g | 55, -1.31 |
| 112.8 | Eu | 52, -1.25 |
| 139.0 | Eg | 35, -1.02 |
| 162.8 | A2u | 63, -2.19 |
| 165.7 | A1g | 23, -0.82 |
| 188.9 | A1g | 5, -0.19 |
| 189.9 | Eu | 17, -0.67 |
| 190.7 | A2u | 0, -0.01 |
| 201.2 | Eg | 9, -0.36 |
| 230.7 | A2u | 4, -0.18 |
| 234.5 | Eu | 0, -0.02 |
| 236.3 | A1g | 11, -0.53 |
| 241.3 | A2u | 3, -0.12 |
| 247.2 | Eg | 4, -0.22 |
| 251.3 | Eu | 5, -0.23 |
| 264.5 | Eg | 1, -0.05 |
| 272.3 | A1g | 6, -0.33 |
| 287.8 | Eu | 0, 0.00 |
| 303.8 | A2u | 4, -0.23 |

For a small change of mass, or a mode that the element dominates, and unless the mode mixes with a near one of its own symmetry, a shift is close to ω[√(1 − s(1 − m/m′)) − 1], where m and m′ are the two masses and s is the element's share of the kinetic energy. That is exact for a diatomic molecule, and for any mode to first order in the change of mass. For the mode at 163 cm⁻¹ (A2u) with ¹²⁴Sn that is 162.8 × [√(1 − 0.633 × 0.0419) − 1] = -2.18 cm⁻¹, against -2.19 from the whole matrix. The shifts are harmonic, and leave out the change of volume and the disorder of a mixture of isotopes.

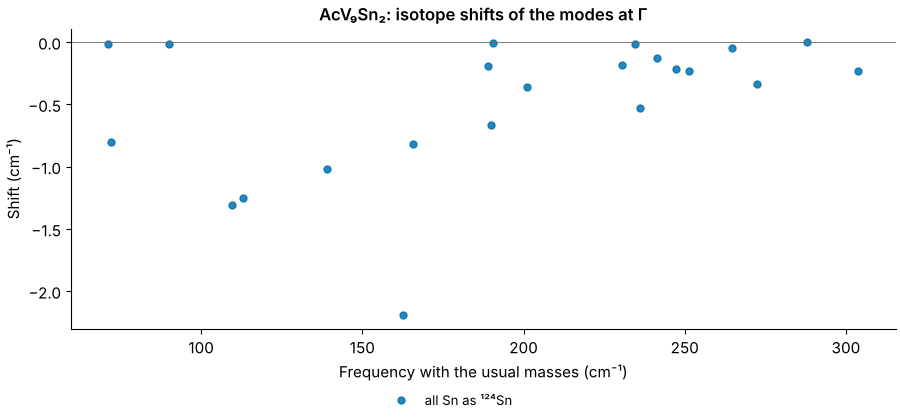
How far each real mode at Γ of ordering F1-1 (P-3m1) moves when all atoms of one element are given another isotope's mass.

## Ordering F1-2 (P-3m1)

It stands for 14% of the polymorph at 300 K. Its modes are its own, so what follows isn't averaged with other orderings.

The modes are from r²SCAN+rVV10, in our DFT code. The log of the vibrations tells of the spins.

Changing an isotope changes the masses and leaves the force constants alone, so the shifts show which atoms each line belongs to. The dynamical matrix was built again from the force constants that were calculated for the vibrations at Γ, with each of the elements below in turn given another mass, and modes were paired by the overlap of their eigenvectors. A star marks a pair whose squared overlap is under 0.7, where the new mass mixes neighbouring modes and the shift means little. The masses are physical constants.

| Element | Usual mass (amu) | Substituted mass (amu) |
| --- | --- | --- |
| Sn | 118.710 | 123.905 |

| cm⁻¹ | Symmetry | Sn's share (%), and shift with ¹²⁴Sn (cm⁻¹) |
| --- | --- | --- |
| 25.2 | Eu | 26, -0.14 |
| 25.4 | Eg | 26, -0.15 |
| 38.7 | A2u | 25, -0.21 |
| 39.0 | A1g | 25, -0.21 |
| 49.5 | Eu | 27, -0.29 |
| 49.9 | Eg | 26, -0.29 |
| 71.6 | Eg | 53, -0.82 |
| 72.0 | Eu | 1, -0.02 |
| 72.1 | A2u | 18, -0.29 |
| 74.1 | A1g | 19, -0.32 |
| 89.0 | Eu | 23, -0.44 |
| 90.2 | Eg | 23, -0.44 |
| 92.1 | A2u | 1, -0.01 |
| 109.1 | Eu | 54, -1.25 |
| 109.8 | Eg | 53, -1.25 |
| 111.0 | A1g | 54, -1.31 |
| 114.6 | Eu | 51, -1.24 |
| 116.4 | A2u | 35, -0.89 |
| 117.9 | A1g | 37, -0.93 |
| 140.4 | Eg | 32, -0.96 |
| 141.3 | Eu | 34, -1.00 |
| 141.4 | Eg | 33, -1.00 |
| 156.7 | A2u | 59, -1.99 |
| 157.6 | A1g | 59, -1.99 |
| 160.0 | A2u | 59, -2.05 |
| 164.6 | A1g | 28, -0.95 |
| 166.9 | A1g | 22, -0.76 |
| 167.3 | A2u | 27, -0.94 |
| 177.7 | A2u | 5, -0.18 |
| 187.9 | A1g | 3, -0.12 |
| 189.9 | A2u | 1, -0.05 |
| 191.1 | Eu | 16, -0.65 |
| 191.1 | A1g | 6, -0.23 |
| 191.4 | Eg | 17, -0.66 |
| 193.2 | Eu | 16, -0.66 |
| 198.6 | A2u | 7, -0.29 |
| 199.7 | A1g | 8, -0.32 |
| 200.3 | Eu | 10, -0.40 |
| 200.3 | Eg | 9, -0.38 |
| 201.8 | Eg | 10, -0.41 |
| 230.2 | A2u | 3, -0.16 |
| 230.7 | A1g | 4, -0.20 |
| 232.1 | A2u | 4, -0.18 |
| 235.2 | Eu | 0, -0.01 |
| 235.2 | Eg | 0, -0.02 |
| 236.3 | Eu | 0, -0.01 |
| 237.5 | A1g | 8, -0.41 |
| 238.0 | A2u | 5, -0.27 |
| 239.8 | A1g | 8, -0.41 |
| 239.9 | A2u | 8, -0.37 |
| 243.6 | A1g | 3, -0.17 |
| 245.7 | A2u | 3, -0.16 |
| 247.9 | Eu | 5, -0.24 |
| 248.0 | Eg | 5, -0.23 |
| 248.5 | Eg | 5, -0.25 |
| 250.9 | Eu | 5, -0.27 |
| 251.7 | Eu | 5, -0.26 |
| 251.8 | Eg | 5, -0.25 |
| 264.3 | Eu | 1, -0.06 |
| 264.4 | Eg | 1, -0.05 |
| 264.7 | Eg | 1, -0.05 |
| 272.8 | A1g | 6, -0.35 |
| 274.2 | A2u | 5, -0.30 |
| 279.2 | A1g | 6, -0.33 |
| 289.6 | Eu | 0, 0.00 |
| 289.6 | Eg | 0, 0.00 |
| 291.9 | Eu | 0, 0.00 |
| 303.1 | A2u | 4, -0.23 |
| 304.0 | A2u | 3, -0.22 |
| 304.2 | A1g | 3, -0.21 |

For a small change of mass, or a mode that the element dominates, and unless the mode mixes with a near one of its own symmetry, a shift is close to ω[√(1 − s(1 − m/m′)) − 1], where m and m′ are the two masses and s is the element's share of the kinetic energy. That is exact for a diatomic molecule, and for any mode to first order in the change of mass. For the mode at 160 cm⁻¹ (A2u) with ¹²⁴Sn that is 160.0 × [√(1 − 0.595 × 0.0419) − 1] = -2.01 cm⁻¹, against -2.05 from the whole matrix. The shifts are harmonic, and leave out the change of volume and the disorder of a mixture of isotopes.

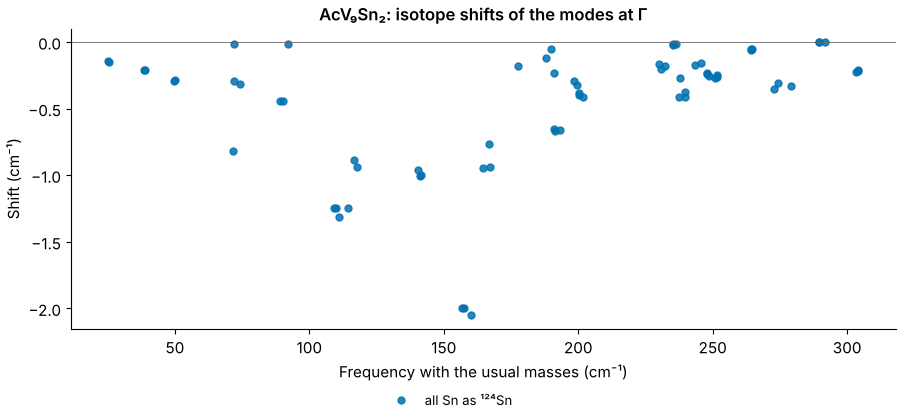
How far each real mode at Γ of ordering F1-2 (P-3m1) moves when all atoms of one element are given another isotope's mass.
